# Permittivity and Born charges: Mg3TeI10, polymorph S1

The nominal charges in Mg3TeI10 are Mg +2, Te +4 and I -1.

## The electrons' response

A steady field polarises the electrons while the nuclei stay where they are. Density-functional perturbation theory gives that response, local fields included, here in r²SCAN in our DFT code, starting from a mesh of 3×2×2 k-points. The cell is the one that was relaxed for the vibrations, in r²SCAN+rVV10, and the axes are its Cartesian ones. The gap in this run is 2.13 eV.

It printed the following, with the sites numbered from 0 in the order Mg1, Mg2, Mg3, Mg4, Mg5, Mg6, Te1, Te2, I1, I2, I3, I4, I5, I6, I7, I8, I9, I10, I11, I12, I13, I14, I15, I16, I17, I18, I19, I20.

```
  ε∞ (high-frequency dielectric tensor):
        5.396615    -0.000563     0.057740
       -0.000563     5.243451    -0.001120
        0.057740    -0.001120     4.400235
  Born effective charges Z* (e; rows j = field, columns β = displacement):
    site 0:
         2.48312    0.00230    0.01621
         0.00790    2.45429    0.02235
        -0.07022   -0.02398    1.86475
    site 1:
         2.51499   -0.05474    0.02287
         0.03623    2.53707   -0.03042
         0.02522    0.03741    1.89356
    site 2:
         2.51499   -0.05474    0.02287
         0.03623    2.53707   -0.03042
         0.02522    0.03741    1.89356
    site 3:
         2.49974    0.13015    0.05553
        -0.06174    2.52621    0.02264
         0.09220   -0.02276    1.89935
    site 4:
         3.39722    0.00616   -0.91424
         0.00698    2.20419   -0.00101
        -0.06400    0.00217    0.72523
    site 5:
         2.48312    0.00230    0.01621
         0.00790    2.45429    0.02235
        -0.07022   -0.02398    1.86475
    site 6:
         5.03836   -0.00976    0.38314
        -0.01339    5.23368   -0.00539
         0.20666   -0.00653    2.92366
    site 7:
         5.03836   -0.00976    0.38314
        -0.01339    5.23368   -0.00539
         0.20666   -0.00653    2.92366
    site 8:
        -1.23685    0.01503   -0.00413
        -0.00087   -1.25465    0.03455
        -0.01814   -0.00180   -0.87755
    site 9:
        -1.27568    0.05116    0.01880
        -0.02485   -1.28833   -0.02581
         0.01451   -0.02949   -1.05581
    site 10:
        -0.51728    0.52398    0.62529
         0.47913   -1.25466   -1.13419
         0.41484   -0.69722   -0.56842
    site 11:
        -1.23685    0.01503   -0.00413
        -0.00087   -1.25465    0.03455
        -0.01814   -0.00180   -0.87755
    site 12:
        -0.51710   -0.51923    0.62992
        -0.47438   -1.24484    1.13246
         0.42286    0.69935   -0.56982
    site 13:
        -2.08425   -0.50956   -0.87088
        -0.35967   -0.68392    0.15869
        -0.64903    0.03507   -0.65871
    site 14:
        -1.45991    0.00472    0.52938
        -0.00085   -2.41118    0.00145
         0.28286    0.00187   -0.64013
    site 15:
        -2.08514    0.50898   -0.87377
         0.36401   -0.68203   -0.15501
        -0.65044   -0.03666   -0.66258
    site 16:
        -1.27647   -0.00591   -0.04242
         0.00712   -1.25715    0.00537
         0.01351    0.00966   -1.02264
    site 17:
        -2.08514    0.50898   -0.87377
         0.36401   -0.68203   -0.15501
        -0.65044   -0.03666   -0.66258
    site 18:
        -2.08425   -0.50956   -0.87088
        -0.35967   -0.68392    0.15869
        -0.64903    0.03507   -0.65871
    site 19:
        -0.51710   -0.51923    0.62992
        -0.47438   -1.24484    1.13246
         0.42286    0.69935   -0.56982
    site 20:
        -1.27647   -0.00591   -0.04242
         0.00712   -1.25715    0.00537
         0.01351    0.00966   -1.02264
    site 21:
        -0.51728    0.52398    0.62529
         0.47913   -1.25466   -1.13419
         0.41484   -0.69722   -0.56842
    site 22:
        -1.45991    0.00472    0.52938
        -0.00085   -2.41118    0.00145
         0.28286    0.00187   -0.64013
    site 23:
        -1.27568    0.05116    0.01880
        -0.02485   -1.28833   -0.02581
         0.01451   -0.02949   -1.05581
    site 24:
        -1.30033   -0.04082   -0.00295
         0.03948   -1.27117    0.03234
        -0.00464    0.03153   -1.05083
    site 25:
        -1.30033   -0.04082   -0.00295
         0.03948   -1.27117    0.03234
        -0.00464    0.03153   -1.05083
    site 26:
        -1.23194   -0.03430   -0.00208
        -0.03247   -1.24231   -0.04721
        -0.00210   -0.00892   -0.88776
    site 27:
        -1.23194   -0.03430   -0.00208
        -0.03247   -1.24231   -0.04721
        -0.00210   -0.00892   -0.88776
  Z* charge neutrality: 1.441e-1 e pre-enforcement
  solved inside a basis spanned on kpoints, on 8×6×4 k-points, taken by the longest dipole's decay: ε∞ is read to err by 2.1e-2, Z* by 1.3e-1 e
```

From the change between its meshes, our DFT code puts the error of ε∞ at 0.021 and that of the charges at 0.13 e.

The principal values of the electronic permittivity ε∞ are 4.397, 5.243 and 5.400, with a mean of 5.013. Their square roots, 2.097, 2.290 and 2.324, are the refractive indices well below the gap and above the vibrations.

## Born charges

A Born charge Z*(αβ) is the dipole along α that appears for each Å that the atom moves along β, which is also the force along β in a field along α. The charges have to sum to zero over the cell. Our DFT code's raw ones missed that by 0.14 e, which it took off itself. The printed tensors come to the following in e, for one atom of each site:

| Site | Atoms | Mean | Principal values of the symmetric part |
| --- | --- | --- | --- |
| Mg1 | 2 | 2.267 | 1.86 2.45 2.49 |
| Mg2 | 2 | 2.315 | 1.89 2.51 2.54 |
| Mg4 | 1 | 2.308 | 1.89 2.48 2.55 |
| Mg5 | 1 | 2.109 | 0.64 2.20 3.48 |
| Te1 | 2 | 4.399 | 2.88 5.08 5.23 |
| I1 | 2 | -1.123 | -1.26 -1.23 -0.88 |
| I2 | 2 | -1.207 | -1.30 -1.27 -1.05 |
| I3 | 2 | -0.780 | -2.19 -0.27 0.12 |
| I5 | 2 | -0.777 | -2.19 -0.27 0.12 |
| I6 | 2 | -1.142 | -2.49 -0.76 -0.18 |
| I7 | 2 | -1.504 | -2.41 -1.63 -0.47 |
| I8 | 2 | -1.143 | -2.49 -0.76 -0.18 |
| I9 | 2 | -1.185 | -1.28 -1.26 -1.02 |
| I17 | 2 | -1.207 | -1.30 -1.28 -1.05 |
| I19 | 2 | -1.121 | -1.27 -1.20 -0.89 |

The mean Born charges are +2.26 on Mg (nominally +2), +4.40 on Te (nominally +4) and -1.12 on I (nominally -1). A Born charge differs from the ion's own charge because electrons shift along the bonds as their lengths change. The nominal charges are only those assumed for the formula, and needn't be the ions' own.

## The lattice's part

In a slow field the ions move too, along the modes that were calculated for the vibrations at Γ. A mode with the mass-weighted eigenvector e has the dipole p(α) = Σ Z*(αβ) e(β)/√m, summed over the atoms, and adds 4π(e²/4πε₀) p(α) p(β)/(V ω²) to the permittivity, where e²/4πε₀ = 14.400 eV Å.

For the mode that adds most, at 121 cm⁻¹ (Au), |p|² is 0.73666 e²/amu, ω² is 0.05367 eV/Å²/amu and V is 1035.35 Å³. So it adds 4π × 14.400 × 0.73666/(1035.35 × 0.05367) = 2.399 to the trace, or 0.800 to the mean. All the real modes that carry a dipole follow.

| cm⁻¹ | Symmetry | Dipole p (e/√amu) | Δε xx | yy | zz | yz | xz | xy | Mean |
| --- | --- | --- | --- | --- | --- | --- | --- | --- | --- |
| 16.8 | Au | 0.0062 -0.0005 -0.0021 | 0.007 | 0.000 | 0.001 | 0.000 | -0.002 | 0.000 | 0.002 |
| 17.6 | Au | 0.0002 -0.0017 -0.0001 | 0.000 | 0.000 | 0.000 | 0.000 | 0.000 | 0.000 | 0.000 |
| 35.8 | Au | 0.0283 -0.0016 0.0346 | 0.030 | 0.000 | 0.044 | -0.002 | 0.036 | -0.002 | 0.025 |
| 36.4 | Au | -0.0317 0.0009 -0.0045 | 0.036 | 0.000 | 0.001 | 0.000 | 0.005 | -0.001 | 0.012 |
| 40.2 | Au | 0.0006 -0.0673 -0.0004 | 0.000 | 0.133 | 0.000 | 0.001 | 0.000 | -0.001 | 0.044 |
| 44.3 | Au | -0.0714 0.0031 -0.0230 | 0.124 | 0.000 | 0.013 | -0.002 | 0.040 | -0.005 | 0.046 |
| 46.7 | Au | 0.0175 0.0104 0.0052 | 0.007 | 0.002 | 0.001 | 0.001 | 0.002 | 0.004 | 0.003 |
| 53.1 | Au | 0.0011 0.0002 0.0005 | 0.000 | 0.000 | 0.000 | 0.000 | 0.000 | 0.000 | 0.000 |
| 53.9 | Au | -0.0689 0.0006 0.0071 | 0.078 | 0.000 | 0.001 | 0.000 | -0.008 | -0.001 | 0.026 |
| 63.2 | Au | 0.0097 0.0317 -0.0005 | 0.001 | 0.012 | 0.000 | 0.000 | 0.000 | 0.004 | 0.004 |
| 63.3 | Au | 0.0033 0.0192 -0.0014 | 0.000 | 0.004 | 0.000 | 0.000 | 0.000 | 0.001 | 0.002 |
| 63.9 | Au | -0.0139 0.0074 0.0046 | 0.002 | 0.001 | 0.000 | 0.000 | -0.001 | -0.001 | 0.001 |
| 68.3 | Au | 0.0973 -0.0013 -0.0029 | 0.097 | 0.000 | 0.000 | 0.000 | -0.003 | -0.001 | 0.032 |
| 74.0 | Au | -0.0586 -0.0258 -0.0091 | 0.030 | 0.006 | 0.001 | 0.002 | 0.005 | 0.013 | 0.012 |
| 74.3 | Au | -0.0288 0.0213 0.0034 | 0.007 | 0.004 | 0.000 | 0.001 | -0.001 | -0.005 | 0.004 |
| 75.1 | Au | 0.0218 -0.0890 0.0032 | 0.004 | 0.067 | 0.000 | -0.002 | 0.001 | -0.016 | 0.024 |
| 76.7 | Au | 0.0292 -0.0135 0.0170 | 0.007 | 0.001 | 0.002 | -0.002 | 0.004 | -0.003 | 0.004 |
| 78.9 | Au | 0.0419 -0.0003 -0.0063 | 0.013 | 0.000 | 0.000 | 0.000 | -0.002 | 0.000 | 0.005 |
| 79.8 | Au | -0.0227 0.0058 0.0061 | 0.004 | 0.000 | 0.000 | 0.000 | -0.001 | -0.001 | 0.001 |
| 80.9 | Au | 0.0377 0.0297 0.0012 | 0.010 | 0.006 | 0.000 | 0.000 | 0.000 | 0.008 | 0.006 |
| 87.9 | Au | -0.0014 0.4247 -0.0012 | 0.000 | 1.109 | 0.000 | -0.003 | 0.000 | -0.004 | 0.370 |
| 89.4 | Au | 0.0168 0.0559 0.0010 | 0.002 | 0.019 | 0.000 | 0.000 | 0.000 | 0.006 | 0.007 |
| 92.7 | Au | -0.0928 0.0214 0.0124 | 0.048 | 0.003 | 0.001 | 0.001 | -0.006 | -0.011 | 0.017 |
| 95.7 | Au | 0.3491 0.0005 -0.0065 | 0.633 | 0.000 | 0.000 | 0.000 | -0.012 | 0.001 | 0.211 |
| 103.4 | Au | -0.0472 -0.0106 0.0053 | 0.010 | 0.001 | 0.000 | 0.000 | -0.001 | 0.002 | 0.004 |
| 104.1 | Au | -0.0381 0.0020 0.0045 | 0.006 | 0.000 | 0.000 | 0.000 | -0.001 | 0.000 | 0.002 |
| 108.1 | Au | -0.0004 -0.1584 0.0008 | 0.000 | 0.102 | 0.000 | -0.001 | 0.000 | 0.000 | 0.034 |
| 120.8 | Au | -0.8440 -0.0016 -0.1562 | 2.320 | 0.000 | 0.079 | 0.001 | 0.429 | 0.005 | 0.800 |
| 160.1 | Au | 0.0120 -0.6517 0.0005 | 0.000 | 0.787 | 0.000 | -0.001 | 0.000 | -0.014 | 0.263 |
| 166.7 | Au | -0.3233 0.2080 -0.0014 | 0.179 | 0.074 | 0.000 | -0.001 | 0.001 | -0.115 | 0.084 |
| 168.7 | Au | 0.3295 0.6465 -0.0090 | 0.181 | 0.698 | 0.000 | -0.010 | -0.005 | 0.356 | 0.293 |
| 173.9 | Au | -0.9900 0.4247 -0.0287 | 1.540 | 0.283 | 0.001 | -0.019 | 0.045 | -0.660 | 0.608 |
| 174.3 | Au | 0.4154 -0.1235 -0.2992 | 0.270 | 0.024 | 0.140 | 0.058 | -0.194 | -0.080 | 0.145 |
| 175.4 | Au | 0.4039 0.8355 -0.0206 | 0.252 | 1.078 | 0.001 | -0.027 | -0.013 | 0.521 | 0.444 |
| 191.3 | Au | -0.0374 -0.1701 0.0294 | 0.002 | 0.038 | 0.001 | -0.006 | -0.001 | 0.008 | 0.014 |
| 195.6 | Au | -0.0217 0.4404 0.0054 | 0.001 | 0.241 | 0.000 | 0.003 | 0.000 | -0.012 | 0.081 |
| 202.6 | Au | -0.0423 -0.1525 0.0166 | 0.002 | 0.027 | 0.000 | -0.003 | -0.001 | 0.007 | 0.010 |
| 204.3 | Au | 0.3100 -0.0086 -0.2844 | 0.109 | 0.000 | 0.092 | 0.003 | -0.100 | -0.003 | 0.067 |
| 226.4 | Au | -0.2213 -0.0069 -0.3564 | 0.045 | 0.000 | 0.118 | 0.002 | 0.073 | 0.001 | 0.054 |
| 230.9 | Au | -0.0506 0.0135 -0.2010 | 0.002 | 0.000 | 0.036 | -0.002 | 0.009 | -0.001 | 0.013 |
| 232.8 | Au | -0.0057 -0.0035 0.0258 | 0.000 | 0.000 | 0.001 | 0.000 | 0.000 | 0.000 | 0.000 |
| 273.9 | Au | -0.0056 -0.0027 -0.8130 | 0.000 | 0.000 | 0.419 | 0.001 | 0.003 | 0.000 | 0.140 |

With ε∞, the static permittivity is:

```
11.454  -0.003   0.358
-0.003   9.964  -0.006
 0.358  -0.006   5.354
```

Its principal values are 5.33, 9.96 and 11.47, with a mean of 8.92, of which the lattice gives 44%. It is the value at fixed cell shape, harmonic and at 0 K.

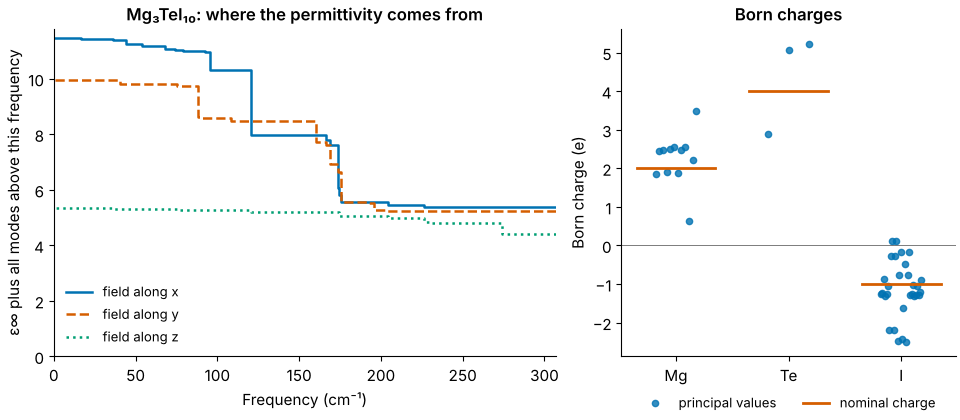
Left: the diagonal entries of the permittivity of polymorph S1 of Mg3TeI10, as ε∞ plus what each real polar mode adds, summed from the highest mode down, so that they reach the static values at zero frequency. Right: the three principal values of the Born charge of each site, by element.

## Longitudinal modes

A long longitudinal wave of polarisation carries its own field, which stiffens it. For a wave along the unit vector q, the dynamical matrix gains 4π(e²/4πε₀) (q·p)(q·p)′/(V q·ε∞·q) between any two polar modes. The table has the polar modes' frequencies in cm⁻¹, in order, without that field and for waves along each axis. A row needn't be one mode throughout, since the field mixes them.

| No field | q along x | q along y | q along z |
| --- | --- | --- | --- |
| 16.8 | 16.8 | 16.8 | 16.8 |
| 17.6 | 17.6 | 17.6 | 17.6 |
| 35.8 | 35.9 | 35.8 | 36.0 |
| 36.4 | 36.5 | 36.4 | 36.4 |
| 40.2 | 40.2 | 40.5 | 40.2 |
| 44.3 | 44.5 | 44.3 | 44.4 |
| 46.7 | 46.7 | 46.7 | 46.7 |
| 53.1 | 53.1 | 53.1 | 53.1 |
| 53.9 | 54.1 | 53.9 | 53.9 |
| 63.2 | 63.2 | 63.2 | 63.2 |
| 63.3 | 63.3 | 63.3 | 63.3 |
| 63.9 | 63.9 | 63.9 | 63.9 |
| 68.3 | 68.5 | 68.3 | 68.3 |
| 74.0 | 74.1 | 74.0 | 74.0 |
| 74.3 | 74.3 | 74.3 | 74.3 |
| 75.1 | 75.1 | 75.3 | 75.1 |
| 76.7 | 76.8 | 76.8 | 76.8 |
| 78.9 | 78.9 | 78.9 | 78.9 |
| 79.8 | 79.8 | 79.8 | 79.8 |
| 80.9 | 80.9 | 80.9 | 80.9 |
| 87.9 | 87.9 | 89.4 | 87.9 |
| 89.4 | 89.4 | 92.5 | 89.4 |
| 92.7 | 92.8 | 93.0 | 92.7 |
| 95.7 | 97.6 | 95.7 | 95.7 |
| 103.4 | 103.5 | 103.4 | 103.4 |
| 104.1 | 104.2 | 104.1 | 104.1 |
| 108.1 | 108.1 | 108.8 | 108.1 |
| 120.8 | 133.2 | 120.8 | 121.7 |
| 160.1 | 160.1 | 162.5 | 160.1 |
| 166.7 | 167.1 | 166.9 | 166.7 |
| 168.7 | 169.2 | 170.8 | 168.7 |
| 173.9 | 174.3 | 174.2 | 173.9 |
| 174.3 | 175.3 | 174.4 | 175.4 |
| 175.4 | 191.3 | 190.1 | 176.4 |
| 191.3 | 195.6 | 192.7 | 191.3 |
| 195.6 | 200.6 | 202.1 | 195.6 |
| 202.6 | 202.6 | 204.3 | 202.6 |
| 204.3 | 218.6 | 224.1 | 205.9 |
| 226.4 | 230.4 | 226.4 | 228.3 |
| 230.9 | 232.6 | 231.0 | 232.2 |
| 232.8 | 232.9 | 232.8 | 232.9 |
| 273.9 | 273.9 | 273.9 | 288.1 |

The Lyddane–Sachs–Teller relation checks the bookkeeping: the product of the squared frequencies with the field, over that without it, has to equal ε(0)/ε∞ along q. Along x the product is 2.122, and 11.454/5.397 = 2.122. Along y the product is 1.900, and 9.964/5.243 = 1.900. Along z the product is 1.217, and 5.354/4.400 = 1.217.

Over all directions the highest polar vibration reaches 288 cm⁻¹, against 274 without the field.

## Error bars

The mean of ε∞ is 5.01 ± 0.03. Worked out again, it changes by 0.021 with ε∞ raised by the program's estimate of its error.

The mean static permittivity is 8.92 ± 0.20. Worked out again, it changes by 0.008 with every frequency raised by 0.08%, as the tests moved the first frozen mode, with its noise added in quadrature; by 0.197 with the Born charges raised by the program's estimate of their error; by 0.021 with ε∞ raised by the program's estimate of its error. In quadrature those give 0.198.

The error bars are numerical, and rounded up. They leave out the functional's own error, which is usually the larger, and all effects of temperature.

```
Our DFT code, r²SCAN, ε∞ and the Born charges: 28 atoms (P-1 at rest), 3×2×2 k-points, 500 eV, 4.0 min on one NVIDIA GB200 GPU
```

## Limits

The static value is harmonic, at 0 K and fixed cell shape, and leaves out any conduction by ions or electrons.
